# The orderings of V2Fe5Te2S8 on framework F2

The nominal charges in V2Fe5Te2S8 are V +5, Fe +2, Te -2 and S -2. This lists ways in which its elements can be arranged on one framework, each relaxed, atoms and cell together. These energies come from a learned interatomic potential, not from DFT, and are for static structures at zero pressure.

Framework F2 was taken from state S49. In its cell of 34 atoms, S and Te share sites and V and Fe share sites, which gives 4849845 arrangements. With the shared sites taken as alike it has space group C2/m, and 4 symmetry operations map the cell on itself. 892 distinct ones were relaxed. A lattice cluster expansion proposed most of them, by importance sampling, but every energy is the potential's own. In 1 the atoms left the framework as they relaxed.

The mean cell, in Å and degrees: a 6.087, b 6.766, c 14.011, α 97.0, β 95.5, γ 89.9
Every site is shared.
The shared sites:
1 0.506 0.751 0.001
2 0.495 0.797 0.216
3 0.520 0.200 0.790
4 0.062 0.105 0.410
5 0.084 0.047 0.199
6 0.937 0.954 0.804
7 0.949 0.897 0.592
8 0.193 0.773 0.095
9 0.688 0.026 0.114
10 0.328 0.971 0.888
11 0.825 0.226 0.909
12 0.387 0.078 0.317
13 0.894 0.823 0.301
14 0.630 0.922 0.685
15 0.124 0.177 0.701
16 0.250 0.875 0.502
17 0.762 0.124 0.499
18 0.505 0.247 0.002
19 0.492 0.305 0.214
20 0.522 0.697 0.790
21 0.061 0.596 0.409
22 0.087 0.552 0.200
23 0.934 0.446 0.804
24 0.952 0.398 0.591
25 0.188 0.273 0.094
26 0.690 0.528 0.113
27 0.326 0.471 0.889
28 0.828 0.727 0.908
29 0.385 0.575 0.318
30 0.888 0.323 0.298
31 0.631 0.422 0.685
32 0.127 0.675 0.702
33 0.239 0.372 0.501
34 0.767 0.624 0.501

Each line gives the elements on the shared sites in that order, the space group before relaxing if it isn't P1, the number of arrangements that symmetry makes the same as this one, the relaxed volume in Å³/atom, and the energy in meV per atom above the lowest state of V2Fe5Te2S8 that the search found. These are the 100 lowest of the 892, in no order.

Fe Fe Fe Fe V V Fe S S S S S S S Te Te Te Fe Fe Fe Fe V V Fe S S S S S S S S S Te, ×4, 16.49, +14.7
Fe V V Fe Fe Fe Fe S S S S S S S S Te Te Fe V V Fe Fe Fe Fe S S S S S S S S Te Te, P-1, ×1, 16.59, +6.4
Fe Fe V Fe V Fe Fe S S S S S S S S Te Te V Fe Fe Fe Fe V Fe S S S S S S S S Te Te, ×4, 16.66, +11.7
Fe Fe V Fe V Fe Fe S S S S S S S S Te Te Fe Fe Fe Fe V Fe V S S S S S S S S Te Te, ×4, 16.86, +22.1
Fe Fe V Fe V Fe Fe S S S S S Te S S Te Te Fe V V Fe Fe Fe Fe S S S S S S S S S Te, ×4, 16.52, +17.8
Fe Fe Fe Fe V Fe Fe S S S S S S S S Te S V V Fe Fe Fe V Fe S S S S S S S Te Te Te, ×4, 16.52, +22.5
Fe V V Fe V Fe Fe S S S S S S S S Te Te Fe Fe Fe Fe Fe V Fe S S S S S S S S Te Te, ×4, 16.68, +9.4
Fe V Fe Fe Fe V Fe S S S S S S S S Te Te V Fe V Fe Fe Fe Fe S S S S S S S S Te Te, ×4, 16.62, +13.1
Fe V Fe Fe Fe Fe Fe S S S S S S S S Te Te Fe V Fe Fe V V Fe S S S S S S S S Te Te, ×4, 16.52, +8.1
V Fe Fe Fe Fe Fe Fe S S S S S S S S Te Te Fe Fe V Fe V V Fe S S S S S S S S Te Te, ×4, 16.64, +11.6
Fe V Fe Fe Fe V Fe S S S S S S S S S Te Fe Fe V Fe V Fe Fe S S S S S Te S S Te Te, ×4, 16.53, +19.3
Fe Fe Fe Fe V V Fe S S S S S S S S S Te Fe Fe Fe Fe V V Fe S Te S S S S S S Te Te, ×4, 16.48, +23.9
Fe V Fe Fe Fe Fe Fe S S S S S S S Te S Te Fe Fe V Fe V V Fe S S S S S S S S Te Te, ×4, 16.56, +23.6
V Fe Fe Fe Fe V Fe S S S S S S S S Te Te V Fe V Fe Fe Fe Fe S S S S S S S S Te Te, ×4, 16.57, +15.0
Fe Fe V Fe Fe Fe Fe S S S S S S S S Te Te Fe V V Fe Fe V Fe S S S S S S S S Te Te, ×4, 16.52, +10.3
Fe Fe Fe Fe Fe V Fe S S S S S S S S Te Te Fe V Fe V Fe V Fe S S S S S S S S Te Te, ×4, 16.86, +22.1
Fe Fe Fe Fe V Fe Fe S S S S S S S S Te Te Fe Fe V Fe V V Fe S S S S S S S S Te Te, ×4, 16.61, +4.9
V Fe V Fe Fe Fe Fe S S S S S S S S Te Te Fe V V Fe Fe Fe Fe S S S S S S S S Te Te, ×4, 16.63, +12.3
Fe Fe Fe Fe V V Fe S S S S S S S S Te Te V V Fe Fe Fe Fe Fe S S S S S S S S Te Te, ×4, 16.64, +11.6
Fe V Fe Fe Fe V Fe S S S S S S S S Te Te Fe Fe V Fe Fe V Fe S S S S S S S S Te Te, ×4, 16.57, +9.6
Fe V V Fe V Fe Fe S S S S S S S Te Te Te Fe Fe Fe Fe Fe V Fe S S S S S S S S Te S, ×4, 16.52, +22.6
Fe Fe Fe Fe V Fe Fe S S S S S S S S S Te V Fe V Fe Fe V Fe S S S S S Te S S Te Te, ×4, 16.50, +20.7
V Fe V Fe Fe V Fe S S S S S S S S S Te Fe Fe Fe Fe Fe V Fe S S S S S Te S S Te Te, ×4, 16.29, +21.0
V V V Fe Fe Fe Fe S S S S S S S S Te Te Fe Fe V Fe Fe Fe Fe S S S S S S S S Te Te, ×4, 16.66, +13.6
Fe Fe V Fe Fe V Fe S S S S S S S S S Te Fe Fe V Fe Fe V Fe S S S S S Te S S Te Te, ×4, 16.07, +17.8
V Fe Fe Fe Fe V Fe S S S S S S S S Te Te V Fe Fe Fe Fe V Fe S S S S S S S S Te Te, Cm, ×2, 16.54, +10.8
Fe Fe V Fe V Fe Fe S S S S S S S S Te Te Fe Fe V Fe Fe V Fe S S S S S S S S Te Te, ×4, 16.55, +8.2
Fe Fe Fe Fe V V Fe S S S S S S S S Te S V Fe Fe Fe V Fe Fe S S S S S S S Te Te Te, ×4, 16.46, +16.4
V V Fe Fe Fe Fe Fe S S S S S S S S S Te V Fe Fe Fe Fe V Fe S S S S S Te S S Te Te, ×4, 16.56, +22.6
Fe V Fe Fe V Fe Fe S S S S S S S S Te Te V Fe Fe Fe V Fe Fe S S S S S S S S Te Te, ×4, 16.47, +13.5
V Fe V Fe V Fe Fe S S S S S S S S Te Te Fe Fe V Fe Fe Fe Fe S S S S S S S S Te Te, ×4, 16.63, +11.0
V V Fe Fe V Fe Fe S S S S S S S S Te Te Fe Fe Fe Fe V Fe Fe S S S S S S S S Te Te, ×4, 16.50, +12.8
Fe Fe V Fe V Fe Fe S S S S S S S S Te Te V Fe V Fe Fe Fe Fe S S S S S S S S Te Te, ×4, 16.63, +10.9
Fe V V Fe Fe Fe Fe S S S S S S S S Te Te Fe V Fe Fe Fe V Fe S S S S S S S S Te Te, ×4, 16.62, +8.1
Fe V V Fe V Fe Fe S S S S S S S S Te Te Fe Fe V Fe Fe Fe Fe S S S S S S S S Te Te, ×4, 16.62, +8.1
Fe Fe Fe Fe V V Fe S S S S S S S S Te Te Fe Fe Fe Fe V Fe V S S S S S S S S Te Te, ×4, 16.85, +19.4
Fe V Fe Fe V V Fe S S S S S S S S S S Fe Fe Fe Fe Fe V Fe S S S S S Te S Te Te Te, ×4, 16.43, +23.0
V Fe V Fe Fe Fe Fe S S S S S S S S Te Te V V Fe Fe Fe Fe Fe S S S S S S S S Te Te, P-1, ×2, 16.65, +15.5
V Fe Fe Fe V V Fe S S S S S S S S Te Te V Fe Fe Fe Fe Fe Fe S S S S S S S S Te Te, P-1, ×2, 16.60, +11.3
Fe Fe Fe Fe V Fe Fe S S S S S S S S Te Te V Fe Fe Fe V V Fe S S S S S S S S Te Te, ×4, 16.60, +7.1
Fe Fe Fe Fe V V Fe S S S S S S S S Te Te Fe V V Fe Fe Fe Fe S S S S S S S S Te Te, P-1, ×2, 16.67, +9.2
Fe V Fe Fe V Fe Fe S S S S S S S S Te Te Fe Fe Fe Fe V V Fe S S S S S S S S Te Te, ×4, 16.56, +7.4
Fe Fe V Fe V Fe Fe S S S S S S S S Te Te Fe V Fe Fe Fe V Fe S S S S S S S S Te Te, P-1, ×2, 16.65, +9.1
Fe Fe Fe Fe Fe V Fe S S S S S S S S Te S Fe Fe V Fe V V Fe S S S S S Te S S Te Te, ×4, 16.34, +19.5
V Fe V Fe Fe Fe Fe S S S S S Te S S Te Te Fe Fe V Fe Fe V Fe S S S S S S S S S Te, ×4, 16.26, +22.0
Fe Fe V Fe Fe V Fe S S S S S S S S Te Te V Fe V Fe Fe Fe Fe S S S S S S S S Te Te, ×4, 16.45, +14.3
Fe Fe V Fe V Fe Fe S S S S S S S Te S Te Fe Fe V Fe V Fe Fe S S S S S S S S Te Te, ×4, 16.53, +18.4
Fe Fe V Fe Fe Fe Fe S S S S S S S S Te Te Fe V Fe Fe V V Fe S S S S S S S S Te Te, ×4, 16.66, +9.2
Fe Fe Fe Fe V V Fe S S S S S S S S Te Te Fe Fe Fe Fe V V Fe S S S S S S S S Te Te, C2/m, ×1, 16.59, 0.0
V Fe V Fe Fe V Fe S S S S S S S S Te Te Fe V Fe Fe Fe Fe Fe S S S S S S S S Te Te, ×4, 16.62, +13.1
Fe V Fe Fe Fe V Fe S S S S S Te S S Te Te Fe Fe Fe Fe V V Fe S S S S S S S S S Te, ×4, 16.49, +17.5
V Fe Fe Fe V Fe Fe S S S S S S S Te Te Te Fe V V Fe Fe Fe Fe S S S S S S S S Te S, ×4, 16.58, +22.9
Fe Fe Fe Fe V V Fe S S S S S S S Te S Te Fe Fe Fe Fe V V Fe S S S S S S S S Te Te, ×4, 16.50, +14.7
Fe V Fe Fe V Fe Fe S S S S S S S S Te Te Fe V V Fe Fe Fe Fe S S S S S S S S Te Te, ×4, 16.52, +10.3
Fe Fe V Fe Fe V Fe S S S S S S S S S Te Fe Fe V Fe V Fe Fe S S S S S Te S S Te Te, ×4, 16.33, +16.8
V Fe Fe Fe Fe Fe Fe S S S S S S S S Te Te Fe V V Fe Fe V Fe S S S S S S S S Te Te, ×4, 16.67, +13.2
Fe V Fe Fe Fe Fe Fe S S S S S Te S S Te Te V V V Fe Fe Fe Fe S S S S S S S S S Te, ×4, 16.57, +23.3
V V Fe Fe V Fe Fe S S S S S S S S Te Te V Fe Fe Fe Fe Fe Fe S S S S S S S S Te Te, ×4, 16.57, +15.0
Fe Fe V Fe V Fe Fe S S S S S S S S Te Te Fe Fe V Fe V Fe Fe S S S S S S S S Te Te, Cm, ×2, 16.59, +3.8
Fe Fe Fe Fe Fe V Fe S S S S S S S S Te Te V Fe Fe Fe V V Fe S S S S S S S S Te Te, ×4, 16.60, +7.1
Fe Fe Fe Fe V V Fe S S S S S Te S S Te Te Fe Fe Fe Fe V V Fe S S S S S S S S S Te, ×4, 16.52, +11.2
Fe Fe V Fe V Fe Fe S S S S S S S Te Te Te Fe V V Fe Fe Fe Fe S S S S S S S S S Te, ×4, 16.56, +21.6
Fe V Fe Fe V Fe Fe S S S S S S S S S Te Fe Fe Fe Fe V V Fe S S S S S Te S S Te Te, ×4, 16.46, +19.2
Fe V Fe Fe V V Fe S S S S S S S S S Te V Fe Fe Fe Fe Fe Fe S S S S S Te S S Te Te, ×4, 16.48, +21.6
V Fe Fe Fe V Fe Fe S S S S S S S S Te Te V Fe Fe Fe Fe V Fe S S S S S S S S Te Te, P-1, ×2, 16.61, +11.5
V V Fe Fe Fe V Fe S S S S S S S S S Te Fe Fe Fe Fe Fe V Fe S S S S S Te S S Te Te, ×4, 16.53, +18.9
Fe Fe Fe Fe V Fe Fe S S S S S S S S Te Te Fe Fe Fe Fe V V V S S S S S S S S Te Te, ×4, 16.86, +24.0
V Fe V Fe Fe Fe Fe S S S S S S S S Te Te Fe Fe Fe Fe V V Fe S S S S S S S S Te Te, ×4, 16.62, +11.4
Fe Fe Fe Fe Fe V Fe S S S S S S S S Te Te Fe V Fe Fe V V Fe S S S S S S S Te S Te, ×4, 16.52, +18.5
V Fe Fe Fe V Fe Fe S S S S S S S S Te Te V Fe V Fe Fe Fe Fe S S S S S S S S Te Te, ×4, 16.64, +13.5
Fe V V Fe V Fe Fe S S S S S S S S Te Te Fe Fe Fe Fe V Fe Fe S S S S S S S S Te Te, ×4, 16.57, +10.0
V Fe V Fe V Fe Fe S S S S S S S Te Te Te Fe Fe Fe Fe V Fe Fe S S S S S S S S Te S, ×4, 16.49, +19.6
Fe Fe Fe Fe V V Fe S S S S S S S S S Te V Fe Fe Fe Fe V Fe S S S S S S S Te Te Te, ×4, 16.50, +23.1
V Fe V Fe Fe Fe Fe S S S S S S S S S Te V Fe Fe Fe Fe V Fe S S S S S Te S S Te Te, ×4, 16.44, +22.9
V Fe Fe Fe V Fe Fe S S S S S Te S S Te Te Fe V Fe Fe Fe V Fe S S S S S S S S S Te, ×4, 16.49, +21.7
Fe Fe V Fe V Fe Fe S S S S S S S S Te Te V Fe Fe Fe V Fe Fe S S S S S S S S Te Te, ×4, 16.64, +10.4
V V Fe Fe V Fe Fe S S S S S S S S Te Te Fe Fe V Fe Fe Fe Fe S S S S S S S S Te Te, ×4, 16.68, +14.5
Fe V Fe Fe Fe V Fe S S S S S S S S S Te V V Fe Fe Fe Fe Fe S S S S S Te S S Te Te, ×4, 16.53, +21.2
V Fe Fe Fe Fe Fe Fe S S S S S S S S Te Te V V Fe Fe Fe V Fe S S S S S S S S Te Te, ×4, 16.64, +13.5
Fe Fe Fe Fe V V Fe S S S S S S S Te Te Te Fe Fe V Fe V Fe Fe S S S S S S S S Te S, ×4, 16.51, +14.2
V Fe Fe Fe V Fe Fe S S S S S Te S S Te Te V Fe V Fe Fe Fe Fe S S S S S S S S S Te, ×4, 16.55, +23.4
Fe V Fe Fe V Fe Fe S S S S S S S S Te Te Fe Fe V Fe Fe V Fe S S S S S S S S Te Te, ×2, 16.65, +9.1
V Fe Fe Fe V Fe Fe S S S S S S S S Te Te Fe V Fe Fe Fe V Fe S S S S S S S S Te Te, ×4, 16.63, +11.5
Fe V V Fe V V Fe S S S S S S S S Te Te Fe Fe Fe Fe Fe Fe Fe S S S S S S S S Te Te, P-1, ×2, 16.66, +9.3
Fe Fe Fe Fe Fe V Fe S S S S S S S Te Te Te Fe V Fe Fe V V Fe S S S S S S S S Te S, ×4, 16.55, +16.5
V Fe Fe Fe V Fe Fe S S S S S S S S Te Te Fe Fe V Fe Fe V Fe S S S S S S S S Te Te, ×4, 16.66, +11.7
Fe Fe Fe Fe Fe V Fe S S S S S Te S S Te Te V Fe V Fe V Fe Fe S S S S S S S S S Te, ×4, 16.50, +20.9
Fe Fe V Fe V Fe Fe S S S S S S S S Te Te Fe Fe Fe Fe V V Fe S S S S S S S S Te Te, ×4, 16.61, +4.9
V Fe V Fe V V Fe S S S S S S S S Te Te Fe Fe Fe Fe Fe Fe Fe S S S S S S S S Te Te, ×4, 16.62, +11.4
V V V Fe Fe Fe Fe S S S S S S S S Te Te Fe Fe Fe Fe V Fe Fe S S S S S S S S Te Te, ×4, 16.66, +13.2
Fe Fe Fe Fe V V Fe S Te S S S S S S Te Te Fe Fe Fe Fe V V Fe S S S S S S S S Te S, ×4, 16.50, +23.7
Fe Fe V Fe V V Fe S S S S S S S S Te Te Fe Fe Fe Fe Fe V Fe S S S S S S S S Te Te, ×4, 16.56, +7.4
Fe Fe Fe Fe V V Fe S S S S S Te S S Te Te Fe Fe V Fe V Fe Fe S S S S S S S S S Te, ×4, 16.55, +16.1
V Fe Fe Fe Fe V Fe S S S S S S S S Te Te Fe V Fe Fe V Fe Fe S S S S S S S S Te Te, ×4, 16.63, +11.5
Fe Fe Fe Fe V V Fe S S S S S S S S Te Te Fe V Fe Fe V Fe Fe S S S S S S S Te S Te, ×4, 16.37, +20.4
V Fe V Fe V Fe Fe S S S S S S S S Te Te Fe Fe Fe Fe V Fe Fe S S S S S S S S Te Te, ×4, 16.61, +9.0
V V V Fe Fe V Fe S S S S S S S S Te Te Fe Fe Fe Fe Fe Fe Fe S S S S S S S S Te Te, ×4, 16.68, +14.3
V Fe V Fe Fe V Fe S S S S S S S S S Te Fe Fe Fe Fe V Fe Fe S S S S S Te S S Te Te, ×4, 16.50, +21.4
Fe V V Fe Fe V Fe S S S S S Te S S Te Te Fe Fe Fe Fe Fe V Fe S S S S S S S S S Te, ×4, 16.38, +19.8
V Fe Fe Fe Fe Fe Fe S S S S S S S S S Te Fe Fe V Fe V V Fe S S S S S Te S S Te Te, ×4, 16.51, +21.8

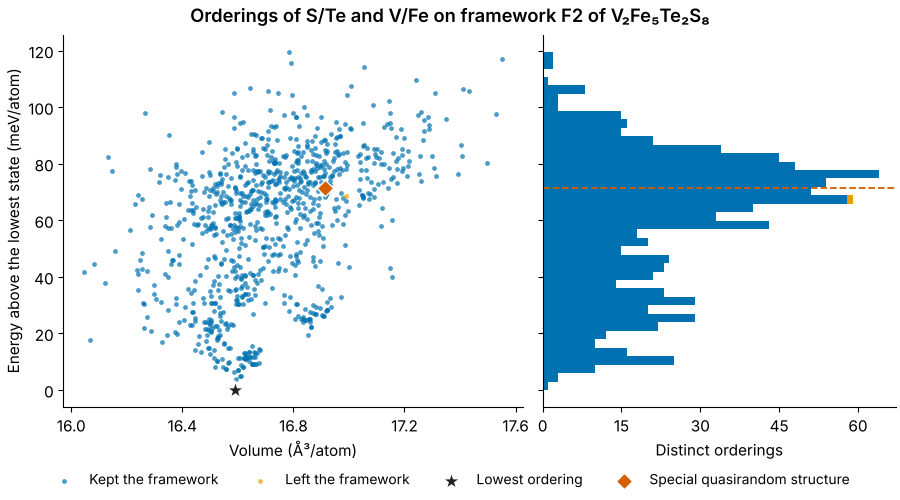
A sample of 892 orderings of S/Te and V/Fe in the 34-atom cell of framework F2, weighted towards low energies, lies from 0.0 to +119.7 meV/atom once relaxed. The special quasirandom structure lies at +71.3. In 1 the atoms left the framework.
